# The search for the structures of Hf8GaMo4

Hf8GaMo4 is treated as an alloy, with no charges. A search relaxed 32387 starts, in cells of up to 52 atoms, and found 3314 distinct states, numbered from the lowest. These energies come from a learned interatomic potential, not from DFT, and are for static structures at zero pressure. They are in meV per atom above the lowest state. A structure is given by its space group, its conventional cell in Å and degrees, and one atom of each site, with its Wyckoff position and fractional coordinates. Wave vectors and meshes refer to the primitive cell that was calculated, which isn't always the one printed. An atom's neighbours are those within 1.2 times the distance of its nearest, with each distance scaled by the two atoms' covalent radii, and any within the sum of those radii.

## The course of the search

Of the states, 6 lie within 5 meV/atom of the lowest, 10 within 10, 84 within 25, 1203 within 50 and 2131 within 100. After the first search, 3 more lineages each began from starts of their own, and then all were merged. Before the merger the first search ended at 0.0 meV/atom, and the others at +1.9, +19.0 and +19.0. No start reached the lowest state directly: it came from changing or reordering another, so a lower state may well exist. Within 50 meV/atom of it, starts reached 1197 states, 945 of them only once and 42 twice. By the Chao1 estimate about 10373 more in that range were missed.

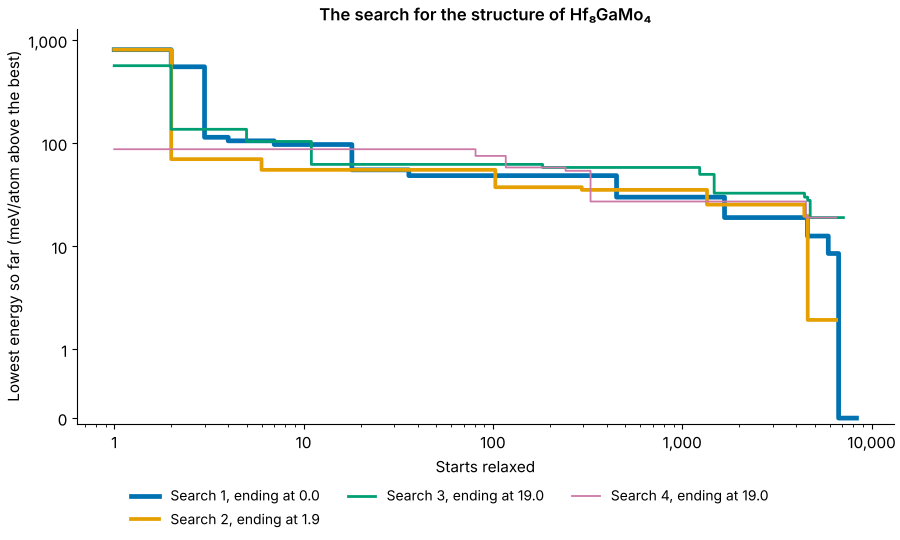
The lowest energy against the number of starts in 4 independent searches, which ended at 0.0, 1.9, 19.0 and 19.0 meV/atom above the lowest state. They were then merged, and 3,960 more starts, not shown, found nothing lower. The energy axis is linear up to 1 meV/atom and logarithmic above.

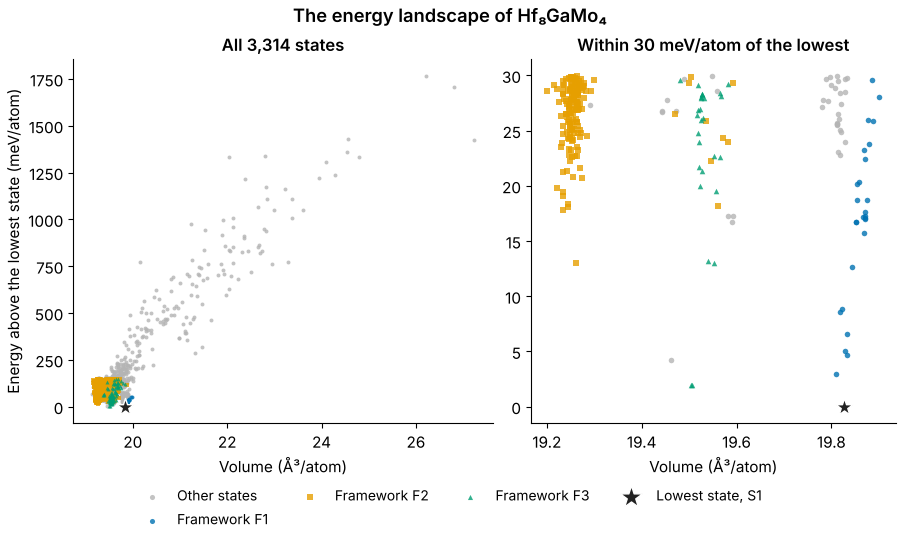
The energy and volume of the 3,314 states that the search relaxed fully, of which 247 lie within 30 meV/atom of the lowest. The lowest, S1, has space group Cmcm and 19.83 Å³/atom. Only the lower starts were followed to the end, so high states are under-counted. A framework's colour marks any state that loosely matches its geometry, in a cell of any size.

## The low-lying structures

S1, with 26 atoms in the cell that was calculated:
Cmcm; a 8.425, b 14.793, c 8.272, α 90.0, β 90.0, γ 90.0
Hf 8g 0.324 0.776 0.250
Hf 16h 0.187 0.601 0.439
Hf 8f 0.500 0.702 0.936
Ga 4c 0.000 0.540 0.750
Mo 8g 0.326 0.554 0.750
Mo 4c 0.000 0.888 0.750
Mo 4a 0.000 0.000 0.000
Hf has 11 or 13 neighbours at 2.82–3.31 Å (uncounted ones from 3.09); Ga has 12 neighbours at 2.76–3.15 Å; Mo has 12 neighbours at 2.65–3.07 Å.
Volume 19.83 Å³/atom. Energy 0.0 meV/atom.

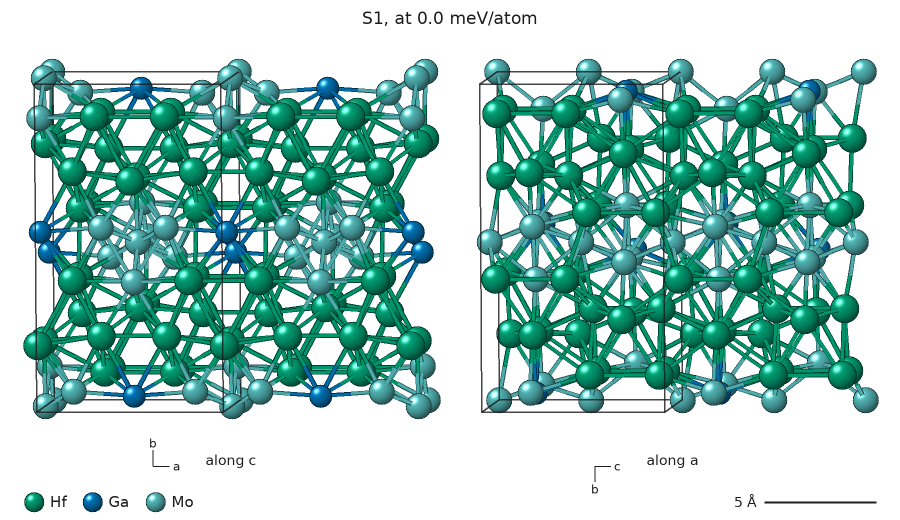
S1, at 0.0 meV/atom, seen along c (left) and along a (right), with its conventional cell outlined.

S2, with 13 atoms in the cell that was calculated:
C2; a 5.332, b 9.248, c 10.606, α 90.0, β 104.1, γ 90.0
Hf 4c 0.372 0.007 0.739
Hf 4c 0.874 0.176 0.741
Hf 4c 0.569 0.340 0.143
Hf 4c 0.283 0.357 0.577
Ga 2b 0.000 0.104 0.500
Mo 4c 0.750 0.091 0.000
Mo 2a 0.000 0.341 0.000
Mo 2b 0.500 0.110 0.500
Hf has 10 to 15 neighbours at 2.77–3.64 Å (uncounted ones from 3.53); Ga has 10 neighbours at 2.67–2.95 Å; Mo has 10 or 12 neighbours at 2.66–3.10 Å.
Volume 19.51 Å³/atom. Energy +1.9 meV/atom.

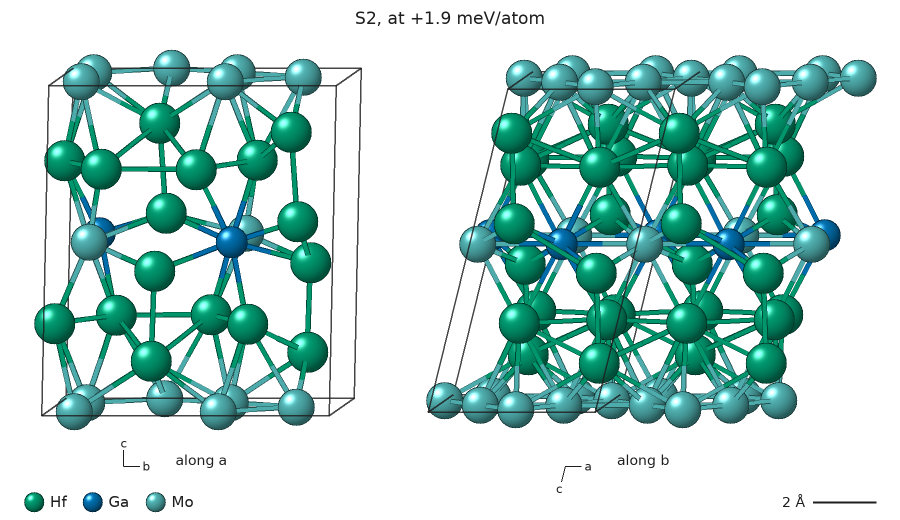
S2, at +1.9 meV/atom, seen along a (left) and along b (right), with its conventional cell outlined.

S3, with 39 atoms in the cell that was calculated:
P1; a 5.333, b 5.335, c 30.967, α 85.2, β 87.7, γ 60.0
Hf 0.654 0.795 0.087
Hf 0.315 0.463 0.087
Hf 0.656 0.212 0.247
Hf 0.986 0.529 0.286
Hf 0.990 0.098 0.141
Hf 0.984 0.148 0.048
Hf 0.317 0.883 0.247
Hf 0.991 0.574 0.192
Hf 0.653 0.129 0.421
Hf 0.324 0.791 0.420
Hf 0.143 0.049 0.580
Hf 0.474 0.364 0.619
Hf 0.996 0.395 0.475
Hf 0.988 0.483 0.381
Hf 0.811 0.710 0.581
Hf 0.507 0.370 0.526
Hf 0.145 0.964 0.754
Hf 0.812 0.624 0.754
Hf 0.646 0.884 0.914
Hf 0.982 0.195 0.952
Hf 0.479 0.267 0.808
Hf 0.477 0.314 0.715
Hf 0.317 0.545 0.914
Hf 0.980 0.242 0.859
Ga 0.490 0.086 0.167
Ga 0.498 0.890 0.500
Ga 0.480 0.755 0.834
Mo 0.987 0.005 0.334
Mo 0.483 0.172 0.000
Mo 0.483 0.672 0.000
Mo 0.492 0.585 0.167
Mo 0.477 0.838 0.667
Mo 0.487 0.504 0.333
Mo 0.487 0.005 0.334
Mo 0.005 0.875 0.500
Mo 0.983 0.672 0.000
Mo 0.977 0.337 0.667
Mo 0.976 0.838 0.667
Mo 0.980 0.755 0.833
Hf has 7 to 15 neighbours at 2.77–3.64 Å (uncounted ones from 3.50); Ga has 10 neighbours at 2.67–2.96 Å; Mo has 10 or 12 neighbours at 2.66–3.10 Å.
Volume 19.50 Å³/atom. Energy +2.0 meV/atom.

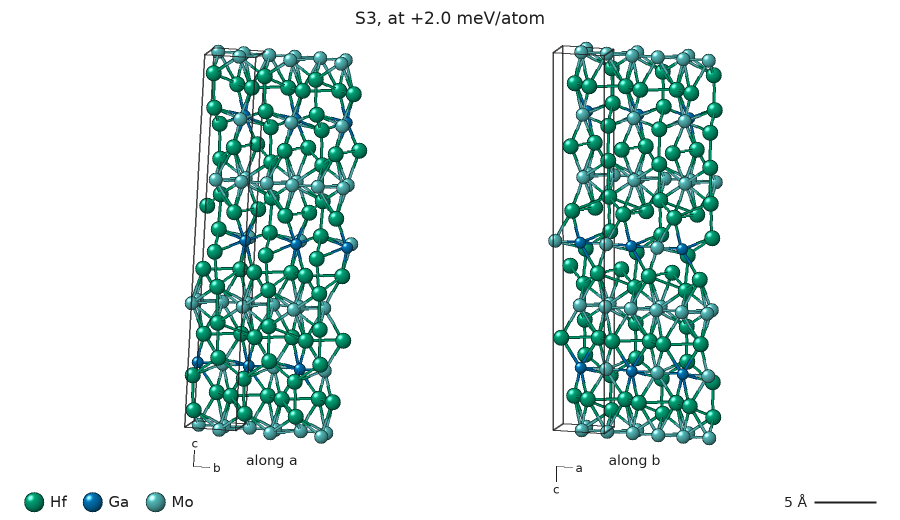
S3, at +2.0 meV/atom, seen along a (left) and along b (right), with its conventional cell outlined.

S4, with 52 atoms in the cell that was calculated:
P-1; a 8.450, b 11.832, c 11.850, α 89.1, β 69.4, γ 69.3
Hf 2i 0.446 0.674 0.430
Hf 2i 0.447 0.851 0.603
Hf 2i 0.789 0.927 0.866
Hf 2i 0.797 0.738 0.673
Hf 2i 0.207 0.887 0.325
Hf 2i 0.591 0.885 0.320
Hf 2i 0.202 0.073 0.513
Hf 2i 0.412 0.929 0.868
Hf 2i 0.454 0.348 0.098
Hf 2i 0.896 0.649 0.906
Hf 2i 0.799 0.425 0.363
Hf 2i 0.802 0.234 0.174
Hf 2i 0.212 0.382 0.819
Hf 2i 0.590 0.377 0.819
Hf 2i 0.203 0.582 0.015
Hf 2i 0.406 0.432 0.365
Ga 2i 0.921 0.143 0.395
Ga 2i 0.461 0.163 0.916
Mo 2i 0.891 0.314 0.566
Mo 2i 0.893 0.989 0.238
Mo 2i 0.226 0.317 0.568
Mo 2i 0.001 0.246 0.749
Mo 1a 0.000 0.000 0.000
Mo 2i 0.881 0.821 0.070
Mo 2i 0.889 0.487 0.738
Mo 2i 0.226 0.823 0.072
Mo 1g 0.000 0.500 0.500
Hf has 11 to 13 neighbours at 2.78–3.35 Å (uncounted ones from 3.07); Ga has 12 neighbours at 2.76–3.20 Å; Mo has 12 neighbours at 2.62–3.10 Å.
Volume 19.81 Å³/atom. Energy +2.9 meV/atom.

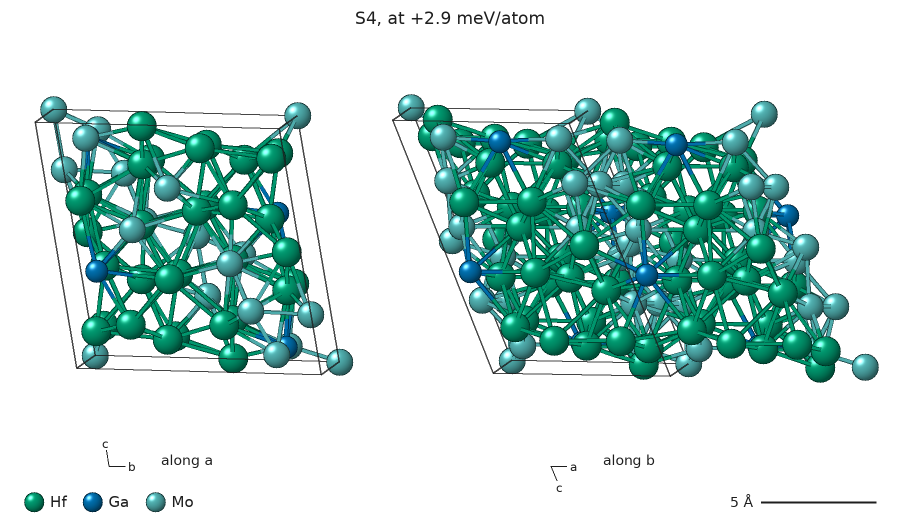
S4, at +2.9 meV/atom, seen along a (left) and along b (right), with its conventional cell outlined.

S5, with 39 atoms in the cell that was calculated:
P1; a 5.332, b 5.334, c 30.772, α 87.4, β 87.2, γ 60.3
Hf 0.964 0.616 0.914
Hf 0.639 0.265 0.913
Hf 0.496 0.644 0.755
Hf 0.841 0.975 0.716
Hf 0.312 0.949 0.861
Hf 0.293 0.934 0.953
Hf 0.170 0.293 0.755
Hf 0.823 0.959 0.807
Hf 0.536 0.662 0.580
Hf 0.197 0.332 0.581
Hf 0.576 0.172 0.420
Hf 0.918 0.508 0.381
Hf 0.846 0.012 0.526
Hf 0.862 0.990 0.619
Hf 0.236 0.839 0.419
Hf 0.855 0.531 0.475
Hf 0.609 0.200 0.244
Hf 0.281 0.863 0.243
Hf 0.938 0.575 0.092
Hf 0.278 0.914 0.055
Hf 0.947 0.543 0.197
Hf 0.938 0.524 0.286
Hf 0.601 0.248 0.075
Hf 0.951 0.053 0.152
Ga 0.317 0.454 0.834
Ga 0.818 0.454 0.834
Ga 0.357 0.517 0.500
Mo 0.351 0.983 0.667
Mo 0.280 0.428 0.999
Mo 0.787 0.428 0.999
Mo 0.426 0.518 0.333
Mo 0.850 0.483 0.667
Mo 0.350 0.483 0.667
Mo 0.344 0.024 0.499
Mo 0.787 0.922 0.999
Mo 0.925 0.018 0.333
Mo 0.427 0.017 0.333
Mo 0.446 0.559 0.152
Mo 0.446 0.051 0.152
Hf has 10 to 16 neighbours at 2.64–3.67 Å (uncounted ones from 3.51); Ga has 10 neighbours at 2.66–2.97 Å; Mo has 10 or 12 neighbours at 2.63–3.24 Å (uncounted ones from 3.33).
Volume 19.46 Å³/atom. Energy +4.2 meV/atom.

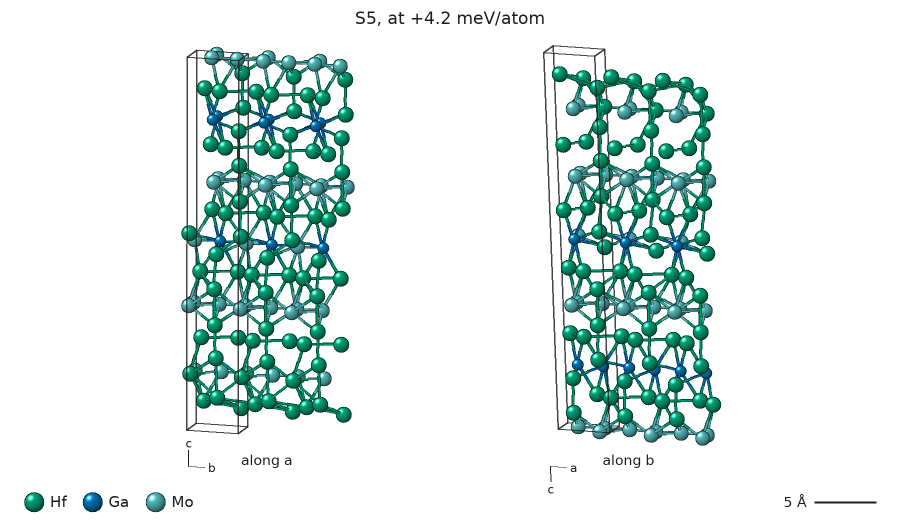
S5, at +4.2 meV/atom, seen along a (left) and along b (right), with its conventional cell outlined.

S6, with 52 atoms in the cell that was calculated:
Pm; a 8.532, b 8.306, c 14.553, α 90.0, β 90.3, γ 90.0
Hf 1a 0.328 0.000 0.274
Hf 1b 0.500 0.500 0.565
Hf 1a 0.503 0.000 0.450
Hf 2c 0.506 0.691 0.207
Hf 2c 0.502 0.806 0.788
Hf 2c 0.197 0.690 0.891
Hf 2c 0.808 0.814 0.102
Hf 2c 0.198 0.186 0.100
Hf 2c 0.804 0.314 0.894
Hf 1b 0.185 0.500 0.227
Hf 1a 0.830 0.000 0.774
Hf 1b 0.004 0.500 0.042
Hf 1a 0.006 0.000 0.949
Hf 1b 0.823 0.500 0.226
Hf 2c 0.002 0.688 0.708
Hf 2c 0.998 0.814 0.296
Hf 2c 0.691 0.688 0.399
Hf 2c 0.306 0.813 0.606
Hf 2c 0.696 0.187 0.605
Hf 2c 0.306 0.315 0.403
Ga 1b 0.698 0.500 0.730
Ga 1a 0.691 0.000 0.270
Ga 1b 0.303 0.500 0.731
Ga 1a 0.193 0.000 0.770
Mo 1a 0.506 0.000 0.112
Mo 1b 0.501 0.500 0.882
Mo 1a 0.336 0.000 0.938
Mo 1b 0.670 0.500 0.055
Mo 1a 0.669 0.000 0.940
Mo 1b 0.334 0.500 0.054
Mo 2c 0.501 0.250 0.996
Mo 1a 0.005 0.000 0.615
Mo 1b 0.998 0.500 0.388
Mo 1a 0.832 0.000 0.443
Mo 1b 0.167 0.500 0.561
Mo 1a 0.169 0.000 0.445
Mo 1b 0.832 0.500 0.560
Mo 2c 0.999 0.250 0.503
Hf has 11 to 13 neighbours at 2.76–3.35 Å (uncounted ones from 3.07); Ga has 11 or 12 neighbours at 2.72–3.20 Å; Mo has 12 neighbours at 2.65–3.11 Å.
Volume 19.83 Å³/atom. Energy +4.7 meV/atom.

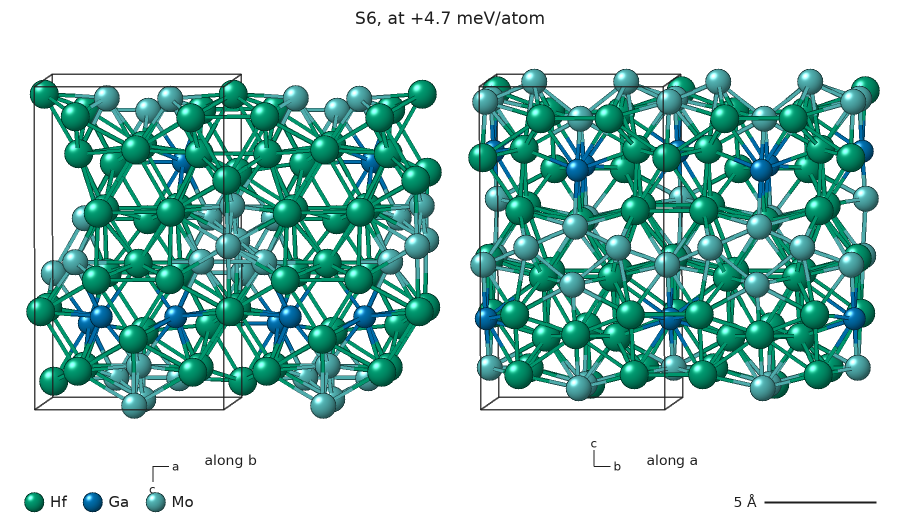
S6, at +4.7 meV/atom, seen along b (left) and along a (right), with its conventional cell outlined.

S7, with 52 atoms in the cell that was calculated:
P1; a 8.533, b 11.822, c 11.823, α 89.3, β 69.1, γ 69.1
Hf 0.551 0.578 0.326
Hf 0.446 0.428 0.676
Hf 0.553 0.399 0.149
Hf 0.448 0.597 0.854
Hf 0.210 0.134 0.067
Hf 0.804 0.861 0.926
Hf 0.203 0.329 0.262
Hf 0.798 0.675 0.116
Hf 0.787 0.684 0.739
Hf 0.207 0.323 0.884
Hf 0.404 0.680 0.117
Hf 0.798 0.489 0.926
Hf 0.598 0.316 0.883
Hf 0.202 0.512 0.075
Hf 0.598 0.131 0.066
Hf 0.411 0.862 0.925
Hf 0.567 0.060 0.811
Hf 0.458 0.919 0.170
Hf 0.457 0.107 0.347
Hf 0.097 0.102 0.350
Hf 0.197 0.639 0.578
Hf 0.796 0.369 0.426
Hf 0.208 0.821 0.762
Hf 0.800 0.178 0.614
Hf 0.800 0.179 0.237
Hf 0.200 0.823 0.389
Hf 0.409 0.180 0.616
Hf 0.788 0.989 0.436
Hf 0.591 0.825 0.386
Hf 0.209 0.013 0.575
Hf 0.591 0.638 0.572
Hf 0.402 0.372 0.433
Ga 0.080 0.605 0.856
Ga 0.920 0.397 0.144
Ga 0.533 0.895 0.646
Ga 0.929 0.894 0.646
Mo 0.107 0.436 0.685
Mo 0.889 0.569 0.317
Mo 0.109 0.761 0.013
Mo 0.893 0.239 0.988
Mo 0.774 0.434 0.683
Mo 0.223 0.571 0.320
Mo 0.003 0.250 0.750
Mo 0.004 0.999 0.998
Mo 0.111 0.933 0.183
Mo 0.896 0.064 0.814
Mo 0.112 0.264 0.512
Mo 0.882 0.744 0.494
Mo 0.777 0.932 0.182
Mo 0.229 0.065 0.815
Mo 0.996 0.752 0.254
Mo 0.995 0.507 0.503
Hf has 10 to 13 neighbours at 2.76–3.35 Å (uncounted ones from 3.06); Ga has 11 or 12 neighbours at 2.71–3.21 Å; Mo has 12 neighbours at 2.63–3.13 Å.
Volume 19.83 Å³/atom. Energy +5.0 meV/atom.

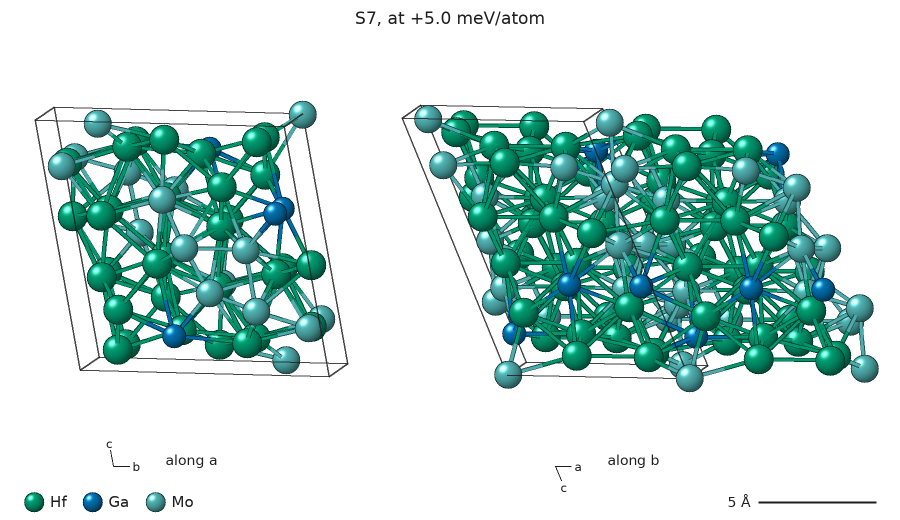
S7, at +5.0 meV/atom, seen along a (left) and along b (right), with its conventional cell outlined.

S8, with 52 atoms in the cell that was calculated:
Pm; a 8.451, b 8.311, c 14.685, α 90.0, β 90.9, γ 90.0
Hf 1b 0.830 0.500 0.274
Hf 1a 0.175 0.000 0.727
Hf 1b 0.007 0.500 0.451
Hf 1a 0.003 0.000 0.552
Hf 2c 0.001 0.687 0.796
Hf 2c 0.006 0.809 0.206
Hf 2c 0.816 0.688 0.606
Hf 2c 0.194 0.811 0.397
Hf 2c 0.808 0.186 0.401
Hf 2c 0.203 0.316 0.604
Hf 1b 0.350 0.500 0.782
Hf 1a 0.686 0.000 0.227
Hf 1a 0.504 0.000 0.046
Hf 1a 0.324 0.000 0.226
Hf 2c 0.501 0.686 0.294
Hf 2c 0.509 0.814 0.706
Hf 2c 0.309 0.686 0.103
Hf 2c 0.686 0.804 0.894
Hf 2c 0.310 0.188 0.898
Hf 2c 0.694 0.314 0.100
Ga 1a 0.814 0.000 0.732
Ga 1b 0.192 0.500 0.270
Ga 1b 0.500 0.500 0.964
Ga 1b 0.700 0.500 0.767
Mo 1a 0.997 0.000 0.888
Mo 1b 0.006 0.500 0.113
Mo 1a 0.672 0.000 0.560
Mo 1b 0.337 0.500 0.442
Mo 1a 0.336 0.000 0.557
Mo 1b 0.674 0.500 0.446
Mo 2c 0.999 0.253 0.998
Mo 1a 0.501 0.000 0.387
Mo 1b 0.512 0.500 0.616
Mo 1a 0.170 0.000 0.057
Mo 1b 0.826 0.500 0.941
Mo 1a 0.832 0.000 0.054
Mo 1b 0.174 0.500 0.945
Mo 2c 0.505 0.251 0.502
Hf has 11 to 13 neighbours at 2.78–3.34 Å (uncounted ones from 3.06); Ga has 11 or 12 neighbours at 2.72–3.19 Å; Mo has 12 neighbours at 2.65–3.11 Å.
Volume 19.83 Å³/atom. Energy +6.6 meV/atom.

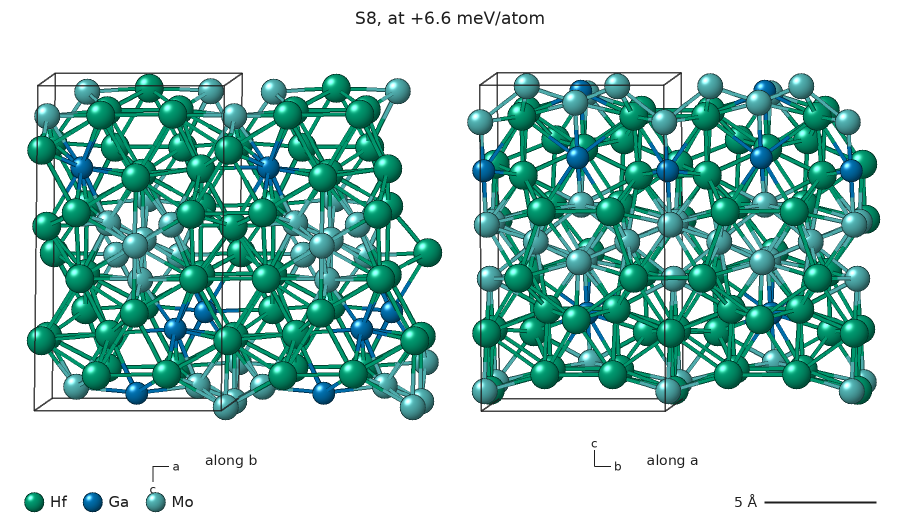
S8, at +6.6 meV/atom, seen along b (left) and along a (right), with its conventional cell outlined.

S9, with 26 atoms in the cell that was calculated:
Ama2; a 8.334, b 14.584, c 8.479, α 90.0, β 90.0, γ 90.0
Hf 4b 0.750 0.725 0.330
Hf 4b 0.250 0.451 0.503
Hf 8c 0.062 0.792 0.500
Hf 8c 0.061 0.105 0.193
Hf 8c 0.936 0.897 0.803
Ga 4b 0.250 0.270 0.691
Mo 4b 0.750 0.886 0.502
Mo 4b 0.750 0.059 0.332
Mo 4b 0.250 0.943 0.667
Mo 4a 0.500 0.000 0.497
Hf has 11 to 13 neighbours at 2.76–3.30 Å (uncounted ones from 3.06); Ga has 12 neighbours at 2.77–3.19 Å; Mo has 11 or 12 neighbours at 2.65–3.09 Å (uncounted ones from 2.78).
Volume 19.82 Å³/atom. Energy +8.5 meV/atom.

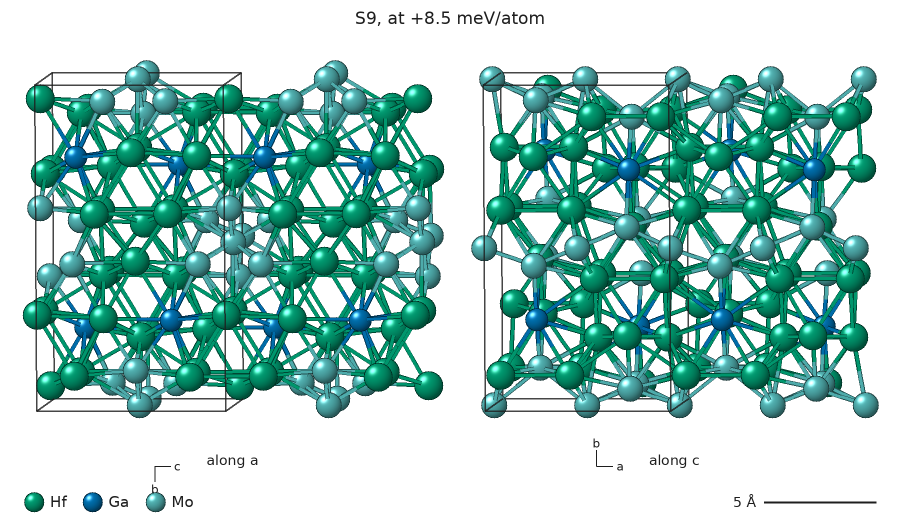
S9, at +8.5 meV/atom, seen along a (left) and along c (right), with its conventional cell outlined.

S10, with 52 atoms in the cell that was calculated:
P1; a 8.496, b 11.844, c 11.847, α 89.4, β 69.1, γ 69.1
Hf 0.895 0.529 0.027
Hf 0.450 0.546 0.551
Hf 0.449 0.726 0.726
Hf 0.548 0.532 0.023
Hf 0.590 0.946 0.258
Hf 0.410 0.809 0.994
Hf 0.216 0.136 0.437
Hf 0.419 0.491 0.300
Hf 0.800 0.613 0.794
Hf 0.597 0.754 0.441
Hf 0.208 0.947 0.259
Hf 0.796 0.298 0.111
Hf 0.789 0.807 0.993
Hf 0.205 0.946 0.636
Hf 0.798 0.488 0.300
Hf 0.211 0.756 0.447
Hf 0.909 0.022 0.523
Hf 0.435 0.068 0.063
Hf 0.546 0.206 0.703
Hf 0.547 0.018 0.526
Hf 0.598 0.445 0.757
Hf 0.414 0.301 0.486
Hf 0.201 0.639 0.950
Hf 0.407 0.993 0.808
Hf 0.796 0.110 0.299
Hf 0.591 0.263 0.947
Hf 0.203 0.450 0.759
Hf 0.801 0.796 0.610
Hf 0.804 0.300 0.485
Hf 0.212 0.444 0.137
Hf 0.794 0.992 0.806
Hf 0.200 0.264 0.948
Ga 0.081 0.730 0.730
Ga 0.540 0.711 0.210
Ga 0.073 0.231 0.229
Ga 0.469 0.231 0.229
Mo 0.779 0.555 0.553
Mo 0.229 0.694 0.193
Mo 0.110 0.887 0.887
Mo 0.890 0.364 0.861
Mo 0.116 0.557 0.555
Mo 0.886 0.693 0.193
Mo 0.000 0.125 0.876
Mo 0.008 0.373 0.618
Mo 0.773 0.059 0.059
Mo 0.226 0.193 0.691
Mo 0.121 0.382 0.380
Mo 0.892 0.860 0.361
Mo 0.110 0.060 0.060
Mo 0.893 0.192 0.690
Mo 0.008 0.619 0.371
Mo 0.000 0.876 0.124
Hf has 11 to 13 neighbours at 2.74–3.33 Å (uncounted ones from 3.03); Ga has 11 or 12 neighbours at 2.72–3.23 Å; Mo has 11 or 12 neighbours at 2.64–3.14 Å (uncounted ones from 2.79).
Volume 19.82 Å³/atom. Energy +8.8 meV/atom.

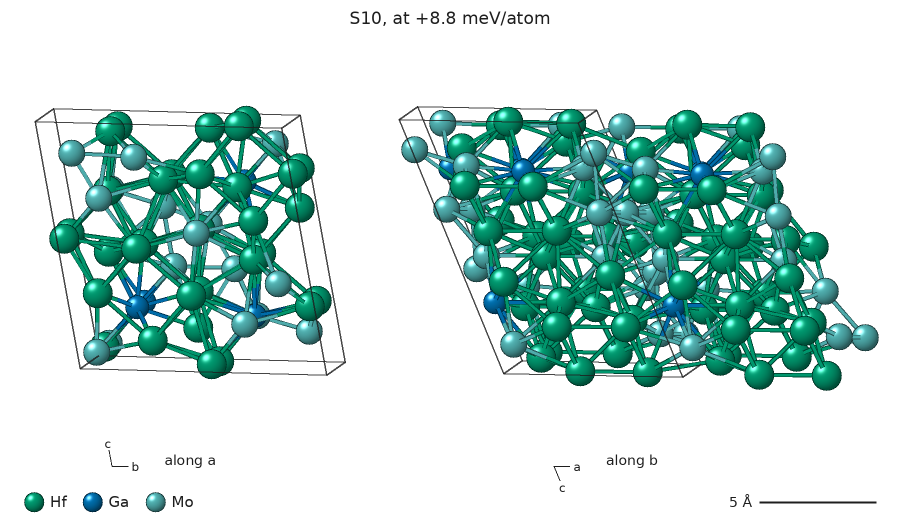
S10, at +8.8 meV/atom, seen along a (left) and along b (right), with its conventional cell outlined.

S11, with 26 atoms in the cell that was calculated:
Amm2; a 8.341, b 8.562, c 14.448, α 90.0, β 90.0, γ 90.0
Hf 4e 0.500 0.680 0.226
Hf 2a 0.000 0.500 0.937
Hf 2b 0.500 0.500 0.045
Hf 8f 0.689 0.696 0.896
Hf 8f 0.816 0.306 0.103
Hf 4c 0.697 0.500 0.712
Hf 4c 0.813 0.500 0.294
Ga 4d 0.000 0.302 0.770
Mo 4d 0.000 0.832 0.941
Mo 4e 0.500 0.167 0.059
Mo 2a 0.000 0.500 0.618
Mo 2b 0.500 0.500 0.389
Mo 4c 0.245 0.500 0.503
Hf has 11 to 13 neighbours at 2.75–3.36 Å (uncounted ones from 3.15); Ga has 11 neighbours at 2.73–3.17 Å; Mo has 12 neighbours at 2.64–3.11 Å.
Volume 19.84 Å³/atom. Energy +12.6 meV/atom.

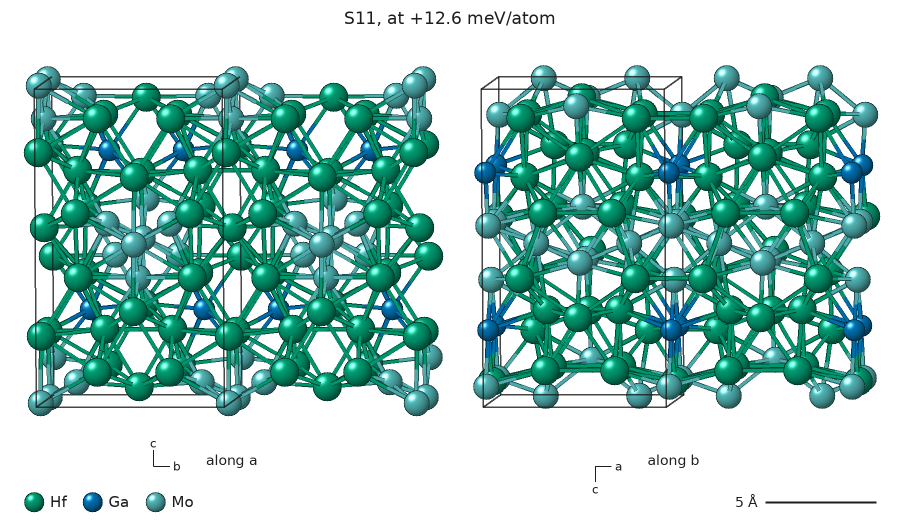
S11, at +12.6 meV/atom, seen along a (left) and along b (right), with its conventional cell outlined.

S12, with 26 atoms in the cell that was calculated:
C2/m; a 17.149, b 3.338, c 17.499, α 90.0, β 90.0, γ 90.0
Hf 4i 0.723 0.500 0.067
Hf 4i 0.907 0.500 0.020
Hf 4i 0.736 0.000 0.763
Hf 4i 0.632 0.500 0.658
Hf 4i 0.823 0.500 0.637
Hf 4i 0.554 0.000 0.786
Hf 4i 0.872 0.500 0.816
Hf 4i 0.593 0.500 0.484
Ga 4i 0.980 0.000 0.901
Mo 4i 0.512 0.000 0.601
Mo 4i 0.660 0.500 0.870
Mo 4i 0.945 0.000 0.701
Mo 4i 0.716 0.000 0.548
Hf has 12 to 14 neighbours at 2.80–3.61 Å (uncounted ones from 3.53); Ga has 9 neighbours at 2.90–3.15 Å; Mo has 8 or 10 neighbours at 2.63–3.32 Å (uncounted ones from 3.15, among them Ga).
Volume 19.26 Å³/atom. Energy +13.0 meV/atom.

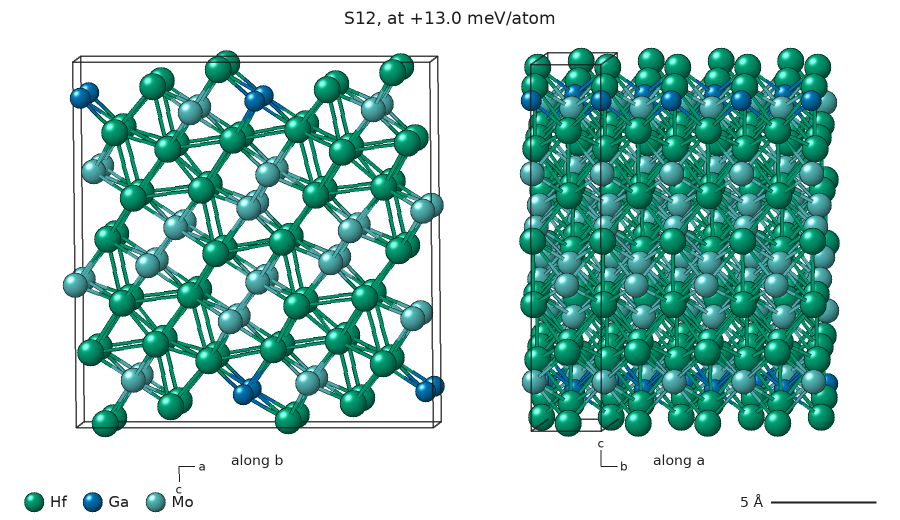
S12, at +13.0 meV/atom, seen along b (left) and along a (right), with its conventional cell outlined.

S13, with 52 atoms in the cell that was calculated:
P1; a 9.253, b 10.575, c 10.688, α 103.5, β 90.0, γ 90.3
Hf 0.005 0.259 0.313
Hf 0.173 0.259 0.562
Hf 0.998 0.734 0.184
Hf 0.332 0.857 0.218
Hf 0.367 0.424 0.359
Hf 0.335 0.144 0.283
Hf 0.171 0.745 0.439
Hf 0.371 0.576 0.637
Hf 0.505 0.261 0.561
Hf 0.674 0.248 0.805
Hf 0.502 0.739 0.438
Hf 0.835 0.856 0.467
Hf 0.865 0.424 0.613
Hf 0.837 0.144 0.533
Hf 0.673 0.739 0.689
Hf 0.003 0.264 0.814
Hf 0.173 0.256 0.060
Hf 0.002 0.740 0.686
Hf 0.334 0.854 0.716
Hf 0.365 0.421 0.859
Hf 0.336 0.143 0.782
Hf 0.172 0.747 0.941
Hf 0.366 0.580 0.135
Hf 0.502 0.259 0.059
Hf 0.675 0.258 0.308
Hf 0.498 0.742 0.937
Hf 0.834 0.844 0.964
Hf 0.881 0.416 0.114
Hf 0.834 0.140 0.030
Hf 0.670 0.754 0.197
Hf 0.640 0.507 0.997
Hf 0.867 0.577 0.389
Ga 0.112 0.501 0.501
Ga 0.617 0.499 0.747
Ga 0.110 0.501 0.998
Ga 0.613 0.502 0.249
Mo 0.085 0.997 0.123
Mo 0.337 0.001 0.500
Mo 0.086 0.000 0.375
Mo 0.126 0.502 0.249
Mo 0.586 0.003 0.375
Mo 0.839 0.997 0.749
Mo 0.587 0.997 0.624
Mo 0.621 0.499 0.498
Mo 0.887 0.574 0.876
Mo 0.087 0.001 0.625
Mo 0.337 0.000 0.999
Mo 0.086 0.999 0.875
Mo 0.120 0.512 0.754
Mo 0.587 0.996 0.873
Mo 0.838 0.000 0.249
Mo 0.586 0.001 0.125
Hf has 9 to 14 neighbours at 2.66–3.69 Å (uncounted ones from 3.08); Ga has 10 neighbours at 2.64–3.08 Å; Mo has 7 to 12 neighbours at 2.53–3.19 Å (uncounted ones from 2.87).
Volume 19.55 Å³/atom. Energy +13.0 meV/atom.

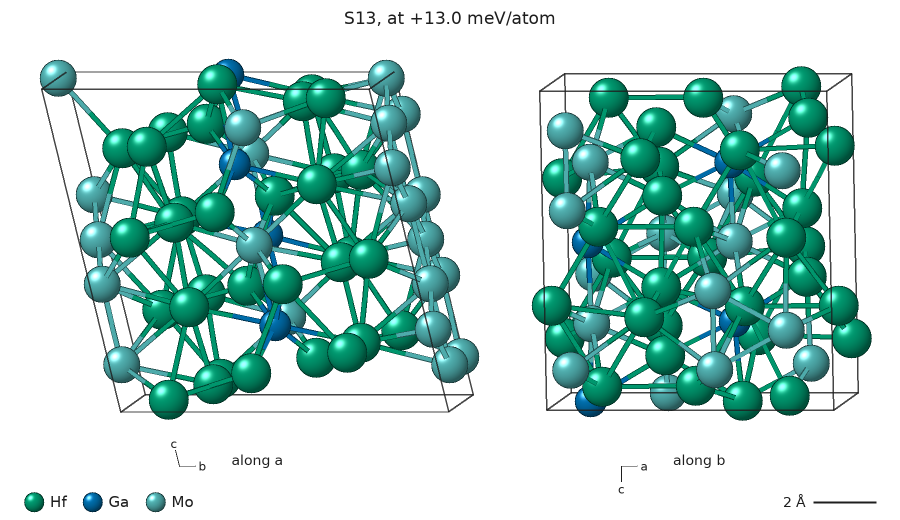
S13, at +13.0 meV/atom, seen along a (left) and along b (right), with its conventional cell outlined.

S14, with 39 atoms in the cell that was calculated:
P1; a 5.343, b 5.347, c 30.867, α 92.5, β 91.4, γ 120.0
Hf 0.501 0.537 0.087
Hf 0.824 0.199 0.084
Hf 0.162 0.128 0.246
Hf 0.850 0.492 0.282
Hf 0.199 0.993 0.140
Hf 0.148 0.844 0.048
Hf 0.507 0.820 0.252
Hf 0.149 0.481 0.173
Hf 0.230 0.223 0.420
Hf 0.559 0.891 0.420
Hf 0.801 0.799 0.579
Hf 0.484 0.151 0.618
Hf 0.912 0.600 0.474
Hf 0.882 0.536 0.380
Hf 0.133 0.470 0.580
Hf 0.422 0.115 0.525
Hf 0.868 0.879 0.753
Hf 0.196 0.546 0.753
Hf 0.433 0.457 0.913
Hf 0.115 0.808 0.952
Hf 0.547 0.258 0.808
Hf 0.518 0.193 0.714
Hf 0.765 0.128 0.913
Hf 0.058 0.773 0.858
Ga 0.690 0.944 0.167
Ga 0.420 0.606 0.500
Ga 0.055 0.263 0.833
Mo 0.864 0.015 0.333
Mo 0.630 0.330 0.999
Mo 0.631 0.829 0.000
Mo 0.645 0.450 0.195
Mo 0.500 0.672 0.666
Mo 0.363 0.017 0.333
Mo 0.364 0.515 0.334
Mo 0.915 0.111 0.500
Mo 0.131 0.328 0.999
Mo 0.000 0.673 0.666
Mo 0.001 0.173 0.666
Mo 0.550 0.768 0.833
Hf has 10 to 15 neighbours at 2.68–3.67 Å (uncounted ones from 3.20); Ga has 10 neighbours at 2.67–3.20 Å; Mo has 7 to 12 neighbours at 2.66–3.15 Å (uncounted ones from 2.93).
Volume 19.54 Å³/atom. Energy +13.2 meV/atom.

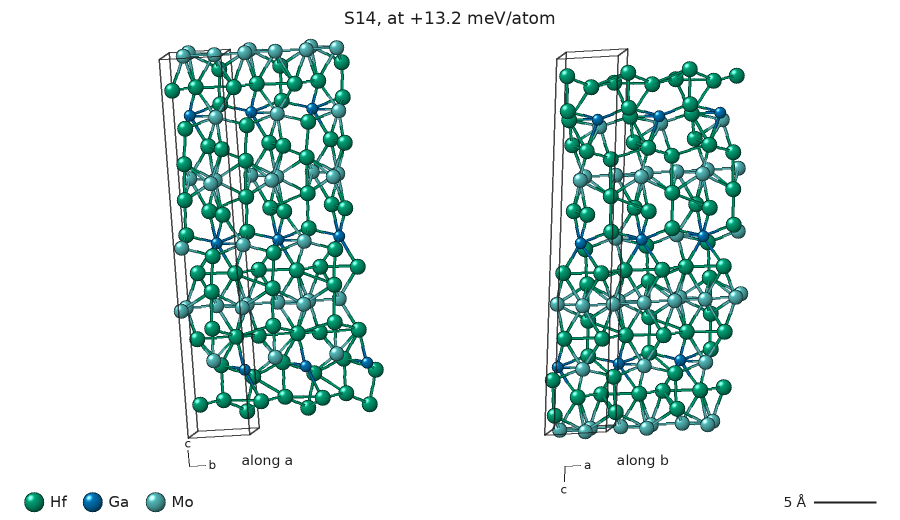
S14, at +13.2 meV/atom, seen along a (left) and along b (right), with its conventional cell outlined.

S15, with 52 atoms in the cell that was calculated:
P1; a 8.274, b 8.557, c 14.594, α 90.1, β 90.2, γ 90.2
Hf 0.994 0.317 0.276
Hf 0.494 0.498 0.571
Hf 0.992 0.498 0.461
Hf 0.304 0.500 0.208
Hf 0.186 0.498 0.793
Hf 0.302 0.193 0.895
Hf 0.798 0.497 0.793
Hf 0.998 0.681 0.276
Hf 0.682 0.501 0.207
Hf 0.801 0.193 0.103
Hf 0.810 0.807 0.106
Hf 0.680 0.800 0.900
Hf 0.681 0.189 0.896
Hf 0.307 0.801 0.900
Hf 0.177 0.185 0.103
Hf 0.490 0.182 0.232
Hf 0.994 0.827 0.781
Hf 0.483 0.996 0.049
Hf 0.996 0.000 0.955
Hf 0.483 0.818 0.229
Hf 0.306 0.999 0.714
Hf 0.178 0.995 0.297
Hf 0.307 0.690 0.408
Hf 0.800 0.998 0.301
Hf 0.181 0.302 0.612
Hf 0.682 0.999 0.714
Hf 0.805 0.694 0.612
Hf 0.806 0.302 0.612
Hf 0.678 0.306 0.407
Hf 0.678 0.691 0.406
Hf 0.306 0.305 0.407
Hf 0.181 0.694 0.612
Ga 0.494 0.696 0.736
Ga 0.182 0.784 0.097
Ga 0.494 0.300 0.735
Ga 0.992 0.188 0.775
Mo 0.995 0.499 0.114
Mo 0.494 0.495 0.886
Mo 0.993 0.330 0.943
Mo 0.496 0.665 0.058
Mo 0.995 0.663 0.945
Mo 0.491 0.326 0.056
Mo 0.743 0.496 0.999
Mo 0.245 0.495 0.999
Mo 0.993 0.001 0.620
Mo 0.490 0.997 0.393
Mo 0.993 0.829 0.450
Mo 0.493 0.165 0.566
Mo 0.993 0.166 0.450
Mo 0.493 0.831 0.567
Mo 0.742 0.998 0.509
Mo 0.243 0.998 0.508
Hf has 10 to 13 neighbours at 2.78–3.37 Å (uncounted ones from 3.08); Ga has 11 to 13 neighbours at 2.72–3.44 Å (uncounted ones from 3.39, among them Ga); Mo has 11 or 12 neighbours at 2.64–3.13 Å (uncounted ones from 2.85).
Volume 19.87 Å³/atom. Energy +15.7 meV/atom.

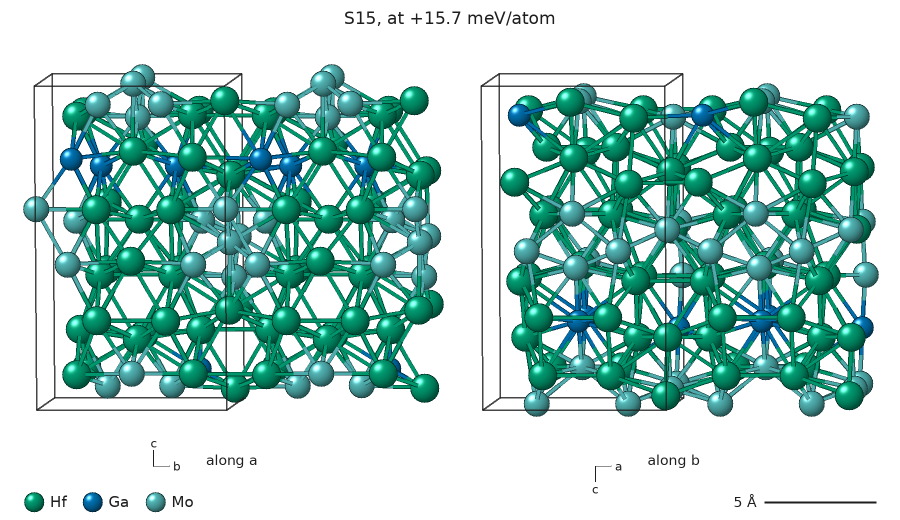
S15, at +15.7 meV/atom, seen along a (left) and along b (right), with its conventional cell outlined.

S16, with 39 atoms in the cell that was calculated:
P1; a 5.261, b 5.284, c 31.603, α 91.1, β 91.0, γ 119.5
Hf 0.433 0.101 0.074
Hf 0.775 0.756 0.074
Hf 0.215 0.867 0.257
Hf 0.892 0.210 0.295
Hf 0.100 0.425 0.042
Hf 0.549 0.533 0.258
Hf 0.517 0.496 0.159
Hf 0.849 0.164 0.206
Hf 0.180 0.836 0.158
Hf 0.254 0.911 0.426
Hf 0.592 0.570 0.429
Hf 0.826 0.987 0.584
Hf 0.994 0.317 0.482
Hf 0.910 0.228 0.390
Hf 0.166 0.651 0.584
Hf 0.489 0.321 0.538
Hf 0.869 0.031 0.751
Hf 0.195 0.681 0.750
Hf 0.403 0.065 0.906
Hf 0.076 0.400 0.945
Hf 0.543 0.367 0.802
Hf 0.523 0.347 0.712
Hf 0.729 0.715 0.906
Hf 0.055 0.379 0.856
Ga 0.979 0.810 0.507
Ga 0.049 0.873 0.828
Ga 0.549 0.873 0.829
Mo 0.930 0.252 0.125
Mo 0.402 0.720 0.343
Mo 0.586 0.409 0.992
Mo 0.084 0.910 0.992
Mo 0.504 0.328 0.623
Mo 0.013 0.837 0.666
Mo 0.403 0.222 0.342
Mo 0.903 0.721 0.343
Mo 0.488 0.830 0.502
Mo 0.586 0.910 0.992
Mo 0.013 0.337 0.666
Mo 0.514 0.837 0.666
Hf has 10 to 15 neighbours at 2.60–3.60 Å (uncounted ones from 3.50); Ga has 10 neighbours at 2.63–3.00 Å; Mo has 8 to 12 neighbours at 2.60–3.27 Å (uncounted ones from 3.31).
Volume 19.59 Å³/atom. Energy +16.7 meV/atom.

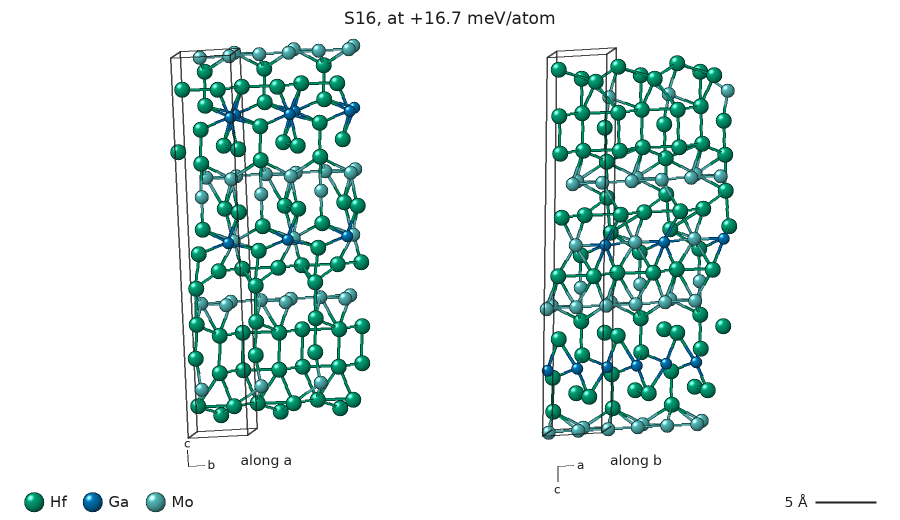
S16, at +16.7 meV/atom, seen along a (left) and along b (right), with its conventional cell outlined.

S17, with 52 atoms in the cell that was calculated:
P1; a 8.508, b 11.813, c 11.828, α 88.8, β 69.0, γ 69.5
Hf 0.449 0.605 0.846
Hf 0.540 0.895 0.649
Hf 0.449 0.430 0.672
Hf 0.543 0.081 0.830
Hf 0.902 0.899 0.649
Hf 0.796 0.178 0.238
Hf 0.201 0.327 0.262
Hf 0.793 0.367 0.426
Hf 0.205 0.514 0.073
Hf 0.201 0.139 0.076
Hf 0.792 0.987 0.424
Hf 0.594 0.324 0.884
Hf 0.203 0.328 0.886
Hf 0.406 0.181 0.617
Hf 0.794 0.181 0.614
Hf 0.403 0.366 0.430
Hf 0.594 0.137 0.071
Hf 0.446 0.101 0.351
Hf 0.553 0.402 0.149
Hf 0.447 0.927 0.175
Hf 0.550 0.575 0.329
Hf 0.794 0.675 0.737
Hf 0.205 0.824 0.761
Hf 0.796 0.865 0.930
Hf 0.199 0.016 0.572
Hf 0.209 0.637 0.571
Hf 0.799 0.489 0.925
Hf 0.590 0.815 0.387
Hf 0.200 0.827 0.383
Hf 0.406 0.682 0.115
Hf 0.797 0.674 0.116
Hf 0.404 0.870 0.931
Ga 0.084 0.606 0.853
Ga 0.920 0.397 0.145
Ga 0.078 0.108 0.354
Ga 0.612 0.625 0.567
Mo 0.886 0.737 0.489
Mo 0.109 0.762 0.011
Mo 0.888 0.069 0.818
Mo 0.111 0.436 0.683
Mo 0.222 0.071 0.819
Mo 0.776 0.432 0.682
Mo 0.999 0.749 0.249
Mo 0.999 0.001 0.001
Mo 0.892 0.240 0.988
Mo 0.107 0.263 0.511
Mo 0.890 0.566 0.318
Mo 0.106 0.936 0.184
Mo 0.225 0.570 0.319
Mo 0.773 0.931 0.182
Mo 0.001 0.252 0.750
Mo 0.998 0.500 0.500
Hf has 10 to 13 neighbours at 2.79–3.32 Å (uncounted ones from 3.07); Ga has 12 or 13 neighbours at 2.76–3.41 Å; Mo has 11 or 12 neighbours at 2.63–3.11 Å (uncounted ones from 2.83).
Volume 19.85 Å³/atom. Energy +16.7 meV/atom.

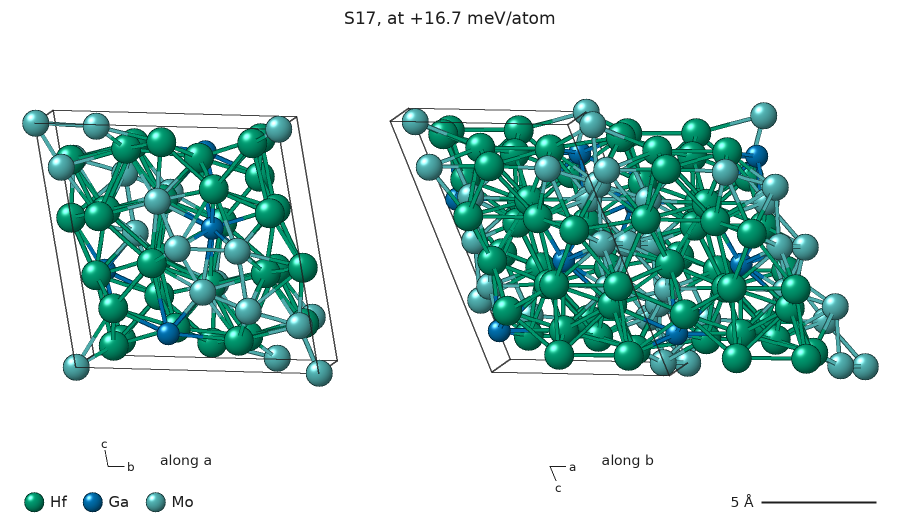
S17, at +16.7 meV/atom, seen along a (left) and along b (right), with its conventional cell outlined.

S18, with 52 atoms in the cell that was calculated:
P1; a 8.269, b 8.509, c 14.674, α 89.5, β 89.9, γ 89.7
Hf 0.748 0.171 0.277
Hf 0.253 0.824 0.726
Hf 0.748 0.996 0.451
Hf 0.262 0.998 0.550
Hf 0.941 0.002 0.794
Hf 0.059 0.993 0.208
Hf 0.947 0.187 0.605
Hf 0.441 0.996 0.210
Hf 0.061 0.804 0.397
Hf 0.565 0.002 0.794
Hf 0.440 0.809 0.398
Hf 0.569 0.796 0.604
Hf 0.569 0.185 0.605
Hf 0.940 0.801 0.602
Hf 0.076 0.187 0.401
Hf 0.754 0.670 0.775
Hf 0.259 0.311 0.230
Hf 0.754 0.495 0.950
Hf 0.252 0.496 0.046
Hf 0.255 0.675 0.229
Hf 0.942 0.496 0.297
Hf 0.067 0.493 0.708
Hf 0.938 0.691 0.106
Hf 0.443 0.490 0.707
Hf 0.065 0.305 0.895
Hf 0.569 0.496 0.296
Hf 0.440 0.695 0.898
Hf 0.443 0.306 0.894
Hf 0.567 0.303 0.101
Hf 0.566 0.692 0.105
Hf 0.940 0.303 0.104
Hf 0.067 0.695 0.898
Ga 0.255 0.186 0.730
Ga 0.747 0.809 0.273
Ga 0.448 0.205 0.406
Ga 0.755 0.307 0.770
Mo 0.253 0.003 0.888
Mo 0.751 0.994 0.115
Mo 0.260 0.328 0.559
Mo 0.753 0.664 0.443
Mo 0.256 0.665 0.558
Mo 0.760 0.326 0.446
Mo 0.504 0.999 0.000
Mo 0.002 0.999 0.001
Mo 0.258 0.496 0.389
Mo 0.757 0.489 0.615
Mo 0.253 0.829 0.059
Mo 0.753 0.166 0.941
Mo 0.253 0.165 0.057
Mo 0.753 0.831 0.944
Mo 0.508 0.494 0.502
Mo 0.007 0.495 0.502
Hf has 10 to 13 neighbours at 2.79–3.32 Å (uncounted ones from 3.07); Ga has 12 or 13 neighbours at 2.75–3.39 Å; Mo has 11 or 12 neighbours at 2.63–3.12 Å (uncounted ones from 2.85).
Volume 19.85 Å³/atom. Energy +16.7 meV/atom.

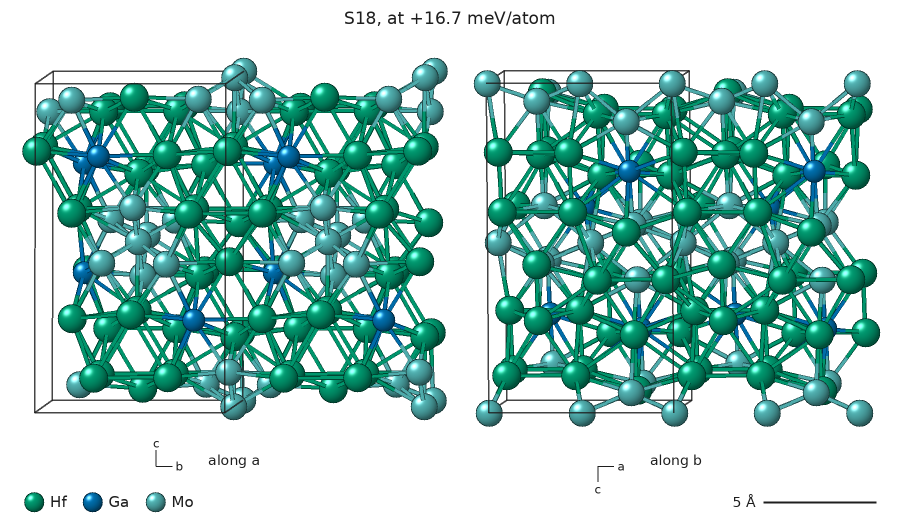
S18, at +16.7 meV/atom, seen along a (left) and along b (right), with its conventional cell outlined.

S19, with 52 atoms in the cell that was calculated:
P1; a 8.434, b 11.864, c 11.870, α 88.5, β 69.3, γ 69.3
Hf 0.893 0.153 0.401
Hf 0.098 0.849 0.598
Hf 0.545 0.147 0.401
Hf 0.452 0.848 0.596
Hf 0.204 0.071 0.133
Hf 0.789 0.925 0.868
Hf 0.588 0.067 0.134
Hf 0.788 0.116 0.677
Hf 0.411 0.928 0.866
Hf 0.206 0.884 0.321
Hf 0.797 0.916 0.481
Hf 0.412 0.117 0.678
Hf 0.200 0.080 0.514
Hf 0.589 0.870 0.315
Hf 0.198 0.267 0.327
Hf 0.799 0.732 0.669
Hf 0.891 0.647 0.913
Hf 0.085 0.357 0.101
Hf 0.546 0.651 0.898
Hf 0.454 0.356 0.103
Hf 0.450 0.172 0.924
Hf 0.206 0.571 0.634
Hf 0.784 0.434 0.363
Hf 0.586 0.570 0.629
Hf 0.411 0.427 0.371
Hf 0.207 0.383 0.818
Hf 0.794 0.423 0.987
Hf 0.438 0.621 0.180
Hf 0.208 0.577 0.015
Hf 0.590 0.382 0.817
Hf 0.197 0.763 0.831
Hf 0.794 0.232 0.172
Ga 0.453 0.666 0.422
Ga 0.538 0.336 0.581
Ga 0.535 0.839 0.082
Ga 0.826 0.613 0.177
Mo 0.122 0.678 0.427
Mo 0.879 0.321 0.568
Mo 0.775 0.677 0.425
Mo 0.225 0.320 0.569
Mo 0.110 0.012 0.762
Mo 0.887 0.984 0.236
Mo 0.006 0.747 0.247
Mo 0.999 0.998 0.000
Mo 0.112 0.181 0.930
Mo 0.881 0.819 0.071
Mo 0.773 0.180 0.930
Mo 0.229 0.819 0.071
Mo 0.117 0.514 0.262
Mo 0.886 0.487 0.737
Mo 0.998 0.251 0.748
Mo 0.999 0.500 0.498
Hf has 10 to 13 neighbours at 2.76–3.41 Å (uncounted ones from 3.03); Ga has 11 or 12 neighbours at 2.72–3.38 Å (uncounted ones from 3.31, among them Ga); Mo has 10 to 12 neighbours at 2.61–3.22 Å (uncounted ones from 2.80).
Volume 19.87 Å³/atom. Energy +17.0 meV/atom.

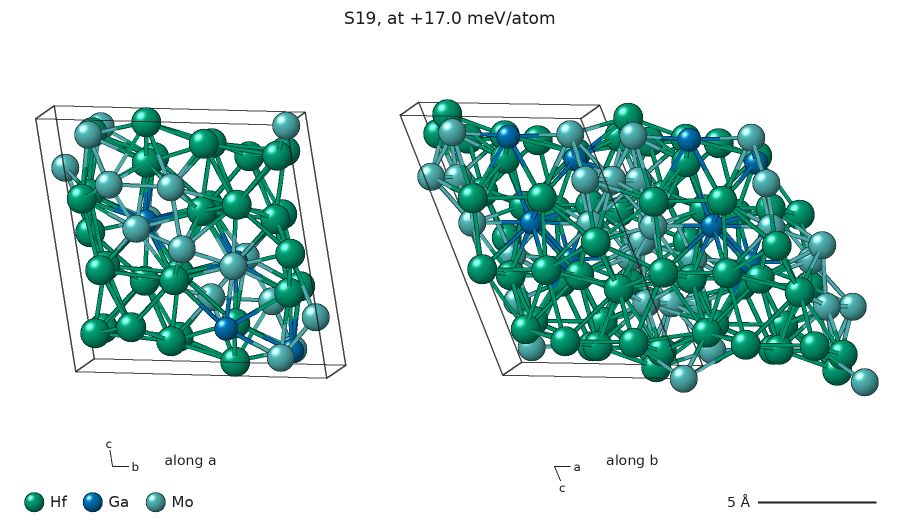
S19, at +17.0 meV/atom, seen along a (left) and along b (right), with its conventional cell outlined.

S20, with 52 atoms in the cell that was calculated:
P1; a 8.283, b 8.533, c 14.621, α 90.5, β 90.0, γ 90.0
Hf 0.249 0.829 0.283
Hf 0.743 0.179 0.735
Hf 0.248 0.002 0.461
Hf 0.746 0.998 0.561
Hf 0.059 0.003 0.802
Hf 0.938 0.005 0.215
Hf 0.059 0.809 0.616
Hf 0.558 0.003 0.215
Hf 0.937 0.191 0.405
Hf 0.434 0.000 0.800
Hf 0.561 0.804 0.412
Hf 0.558 0.192 0.404
Hf 0.432 0.195 0.610
Hf 0.440 0.799 0.622
Hf 0.060 0.203 0.613
Hf 0.934 0.805 0.410
Hf 0.260 0.339 0.782
Hf 0.747 0.684 0.235
Hf 0.248 0.504 0.960
Hf 0.744 0.503 0.049
Hf 0.747 0.323 0.233
Hf 0.061 0.499 0.304
Hf 0.927 0.507 0.718
Hf 0.061 0.307 0.112
Hf 0.939 0.697 0.902
Hf 0.433 0.500 0.304
Hf 0.564 0.307 0.902
Hf 0.555 0.684 0.887
Hf 0.434 0.695 0.108
Hf 0.434 0.306 0.111
Hf 0.061 0.697 0.110
Hf 0.938 0.303 0.905
Ga 0.753 0.820 0.737
Ga 0.248 0.190 0.279
Ga 0.237 0.696 0.779
Ga 0.562 0.482 0.701
Mo 0.746 0.995 0.893
Mo 0.248 0.005 0.121
Mo 0.746 0.665 0.571
Mo 0.246 0.333 0.450
Mo 0.746 0.332 0.564
Mo 0.247 0.669 0.455
Mo 0.496 0.998 0.005
Mo 0.998 0.000 0.007
Mo 0.746 0.498 0.396
Mo 0.245 0.508 0.624
Mo 0.746 0.169 0.064
Mo 0.249 0.832 0.947
Mo 0.746 0.832 0.061
Mo 0.249 0.169 0.950
Mo 0.495 0.499 0.511
Mo 0.996 0.502 0.511
Hf has 10 to 13 neighbours at 2.74–3.38 Å (uncounted ones from 3.03); Ga has 11 or 12 neighbours at 2.71–3.31 Å (uncounted ones from 3.33, among them Ga); Mo has 10 to 12 neighbours at 2.62–3.25 Å (uncounted ones from 2.77).
Volume 19.87 Å³/atom. Energy +17.1 meV/atom.

S21, with 52 atoms in the cell that was calculated:
P1; a 8.279, b 8.514, c 14.656, α 90.6, β 90.1, γ 90.1
Hf 0.248 0.414 0.777
Hf 0.746 0.260 0.727
Hf 0.248 0.589 0.954
Hf 0.744 0.086 0.551
Hf 0.058 0.082 0.795
Hf 0.935 0.091 0.212
Hf 0.058 0.896 0.609
Hf 0.559 0.590 0.709
Hf 0.936 0.282 0.399
Hf 0.431 0.588 0.297
Hf 0.561 0.388 0.900
Hf 0.558 0.778 0.896
Hf 0.433 0.783 0.105
Hf 0.433 0.388 0.110
Hf 0.060 0.286 0.604
Hf 0.937 0.892 0.404
Hf 0.264 0.927 0.277
Hf 0.740 0.776 0.230
Hf 0.246 0.091 0.455
Hf 0.746 0.588 0.049
Hf 0.747 0.409 0.228
Hf 0.058 0.592 0.298
Hf 0.935 0.591 0.709
Hf 0.060 0.393 0.106
Hf 0.936 0.777 0.896
Hf 0.435 0.083 0.795
Hf 0.562 0.895 0.402
Hf 0.553 0.270 0.387
Hf 0.433 0.284 0.602
Hf 0.436 0.894 0.609
Hf 0.061 0.787 0.106
Hf 0.933 0.389 0.899
Ga 0.747 0.897 0.732
Ga 0.247 0.776 0.773
Ga 0.236 0.282 0.273
Ga 0.565 0.085 0.194
Mo 0.746 0.081 0.888
Mo 0.247 0.593 0.617
Mo 0.746 0.754 0.561
Mo 0.246 0.918 0.943
Mo 0.745 0.419 0.557
Mo 0.246 0.253 0.945
Mo 0.496 0.587 0.502
Mo 0.996 0.085 0.002
Mo 0.745 0.585 0.388
Mo 0.245 0.093 0.116
Mo 0.746 0.253 0.060
Mo 0.247 0.421 0.443
Mo 0.747 0.919 0.057
Mo 0.248 0.758 0.447
Mo 0.495 0.084 0.002
Mo 0.997 0.589 0.503
Hf has 10 to 13 neighbours at 2.76–3.37 Å (uncounted ones from 3.03); Ga has 11 or 12 neighbours at 2.74–3.47 Å (uncounted ones from 3.40, among them Ga); Mo has 10 to 12 neighbours at 2.63–3.20 Å (uncounted ones from 2.80).
Volume 19.87 Å³/atom. Energy +17.1 meV/atom.

S22, with 39 atoms in the cell that was calculated:
P1; a 5.270, b 5.275, c 31.664, α 91.3, β 91.7, γ 119.6
Hf 0.448 0.110 0.075
Hf 0.203 0.870 0.255
Hf 0.884 0.216 0.292
Hf 0.133 0.445 0.047
Hf 0.536 0.536 0.254
Hf 0.507 0.515 0.152
Hf 0.826 0.174 0.204
Hf 0.160 0.828 0.155
Hf 0.262 0.925 0.425
Hf 0.596 0.587 0.425
Hf 0.817 0.972 0.583
Hf 0.494 0.314 0.622
Hf 0.951 0.278 0.478
Hf 0.916 0.244 0.387
Hf 0.147 0.634 0.583
Hf 0.466 0.293 0.530
Hf 0.873 0.028 0.755
Hf 0.199 0.678 0.755
Hf 0.422 0.074 0.910
Hf 0.099 0.411 0.949
Hf 0.551 0.367 0.805
Hf 0.524 0.342 0.716
Hf 0.748 0.724 0.910
Hf 0.068 0.383 0.859
Ga 0.958 0.784 0.504
Ga 0.060 0.875 0.832
Ga 0.560 0.875 0.832
Mo 0.804 0.763 0.073
Mo 0.910 0.198 0.124
Mo 0.400 0.730 0.340
Mo 0.611 0.419 0.995
Mo 0.111 0.923 0.995
Mo 0.009 0.828 0.669
Mo 0.400 0.230 0.340
Mo 0.900 0.730 0.340
Mo 0.459 0.787 0.504
Mo 0.612 0.921 0.995
Mo 0.009 0.328 0.669
Mo 0.509 0.828 0.669
Hf has 10 to 14 neighbours at 2.57–3.55 Å (uncounted ones from 3.41); Ga has 10 neighbours at 2.63–2.94 Å; Mo has 7 to 12 neighbours at 2.57–3.27 Å (uncounted ones from 3.31).
Volume 19.59 Å³/atom. Energy +17.2 meV/atom.

S23, with 52 atoms in the cell that was calculated:
P1; a 8.511, b 11.776, c 11.854, α 88.9, β 69.4, γ 69.4
Hf 0.553 0.150 0.398
Hf 0.448 0.351 0.099
Hf 0.557 0.321 0.574
Hf 0.451 0.170 0.925
Hf 0.193 0.767 0.820
Hf 0.801 0.747 0.678
Hf 0.209 0.573 0.633
Hf 0.800 0.928 0.484
Hf 0.200 0.574 0.013
Hf 0.405 0.117 0.680
Hf 0.799 0.105 0.679
Hf 0.600 0.377 0.816
Hf 0.205 0.385 0.824
Hf 0.600 0.568 0.631
Hf 0.410 0.931 0.866
Hf 0.541 0.648 0.895
Hf 0.452 0.850 0.604
Hf 0.546 0.834 0.074
Hf 0.451 0.675 0.424
Hf 0.900 0.654 0.897
Hf 0.203 0.262 0.325
Hf 0.798 0.239 0.175
Hf 0.200 0.077 0.137
Hf 0.798 0.424 0.986
Hf 0.800 0.424 0.364
Hf 0.203 0.073 0.514
Hf 0.407 0.618 0.178
Hf 0.796 0.615 0.178
Hf 0.596 0.885 0.320
Hf 0.207 0.887 0.322
Hf 0.593 0.072 0.136
Hf 0.407 0.431 0.365
Ga 0.083 0.354 0.105
Ga 0.921 0.145 0.396
Ga 0.796 0.937 0.881
Ga 0.091 0.855 0.597
Mo 0.110 0.511 0.262
Mo 0.893 0.989 0.238
Mo 0.110 0.183 0.935
Mo 0.894 0.314 0.566
Mo 0.777 0.179 0.932
Mo 0.226 0.318 0.568
Mo 0.002 0.750 0.251
Mo 0.000 0.001 0.001
Mo 0.107 0.010 0.762
Mo 0.891 0.489 0.737
Mo 0.111 0.685 0.434
Mo 0.888 0.818 0.069
Mo 0.779 0.682 0.432
Mo 0.224 0.820 0.068
Mo 0.002 0.247 0.750
Mo 0.002 0.500 0.500
Hf has 10 to 13 neighbours at 2.78–3.40 Å (uncounted ones from 3.07); Ga has 11 or 12 neighbours at 2.73–3.38 Å (uncounted ones from 3.33, among them Ga); Mo has 11 or 12 neighbours at 2.62–3.17 Å (uncounted ones from 2.81).
Volume 19.87 Å³/atom. Energy +17.3 meV/atom.

S24, with 39 atoms in the cell that was calculated:
P1; a 5.259, b 5.286, c 31.616, α 91.4, β 91.2, γ 119.6
Hf 0.445 0.114 0.076
Hf 0.787 0.769 0.077
Hf 0.221 0.873 0.258
Hf 0.110 0.436 0.045
Hf 0.554 0.538 0.259
Hf 0.529 0.510 0.161
Hf 0.870 0.187 0.210
Hf 0.193 0.849 0.160
Hf 0.268 0.925 0.423
Hf 0.601 0.586 0.424
Hf 0.817 0.971 0.582
Hf 0.492 0.312 0.620
Hf 0.959 0.282 0.477
Hf 0.923 0.244 0.385
Hf 0.147 0.632 0.581
Hf 0.469 0.297 0.529
Hf 0.865 0.025 0.753
Hf 0.191 0.674 0.753
Hf 0.407 0.068 0.909
Hf 0.081 0.406 0.948
Hf 0.542 0.363 0.804
Hf 0.518 0.339 0.715
Hf 0.732 0.717 0.909
Hf 0.056 0.379 0.858
Ga 0.963 0.787 0.503
Ga 0.049 0.871 0.831
Ga 0.549 0.871 0.831
Mo 0.898 0.217 0.295
Mo 0.935 0.257 0.128
Mo 0.411 0.731 0.340
Mo 0.594 0.417 0.994
Mo 0.092 0.918 0.994
Mo 0.005 0.825 0.667
Mo 0.411 0.231 0.340
Mo 0.911 0.731 0.340
Mo 0.465 0.792 0.502
Mo 0.593 0.918 0.994
Mo 0.005 0.326 0.667
Mo 0.505 0.825 0.667
Hf has 11 to 15 neighbours at 2.63–3.64 Å (uncounted ones from 3.53); Ga has 10 neighbours at 2.63–2.95 Å; Mo has 8 to 14 neighbours at 2.62–3.28 Å.
Volume 19.58 Å³/atom. Energy +17.3 meV/atom.

S25, with 52 atoms in the cell that was calculated:
P1; a 8.270, b 8.440, c 14.805, α 89.8, β 89.9, γ 89.6
Hf 0.746 0.178 0.725
Hf 0.258 0.322 0.774
Hf 0.748 0.823 0.726
Hf 0.252 0.686 0.772
Hf 0.256 0.500 0.951
Hf 0.062 0.189 0.602
Hf 0.942 0.695 0.900
Hf 0.441 0.188 0.600
Hf 0.060 0.815 0.602
Hf 0.437 0.000 0.797
Hf 0.061 0.006 0.798
Hf 0.440 0.813 0.601
Hf 0.566 0.498 0.707
Hf 0.568 0.677 0.901
Hf 0.940 0.501 0.704
Hf 0.926 0.316 0.899
Hf 0.752 0.680 0.226
Hf 0.251 0.828 0.278
Hf 0.750 0.327 0.224
Hf 0.253 0.179 0.276
Hf 0.939 0.814 0.400
Hf 0.065 0.692 0.104
Hf 0.941 0.190 0.400
Hf 0.441 0.692 0.105
Hf 0.062 0.314 0.101
Hf 0.562 0.814 0.400
Hf 0.437 0.502 0.301
Hf 0.444 0.318 0.098
Hf 0.566 0.005 0.202
Hf 0.564 0.189 0.399
Hf 0.937 0.003 0.204
Hf 0.066 0.502 0.300
Ga 0.555 0.285 0.899
Ga 0.752 0.001 0.542
Ga 0.251 0.002 0.460
Ga 0.757 0.505 0.046
Mo 0.246 0.170 0.945
Mo 0.752 0.328 0.556
Mo 0.253 0.831 0.946
Mo 0.751 0.674 0.556
Mo 0.252 0.501 0.613
Mo 0.747 0.000 0.889
Mo 0.500 0.001 0.000
Mo 0.996 0.003 0.001
Mo 0.251 0.675 0.447
Mo 0.750 0.828 0.056
Mo 0.251 0.328 0.447
Mo 0.748 0.177 0.053
Mo 0.251 0.003 0.113
Mo 0.751 0.502 0.389
Mo 0.502 0.501 0.502
Mo 0.001 0.501 0.502
Hf has 10 to 13 neighbours at 2.79–3.38 Å (uncounted ones from 3.04); Ga has 11 or 12 neighbours at 2.73–3.36 Å (uncounted ones from 3.32, among them Ga); Mo has 11 or 12 neighbours at 2.62–3.15 Å (uncounted ones from 2.82).
Volume 19.87 Å³/atom. Energy +17.6 meV/atom.

S26, with 26 atoms in the cell that was calculated:
C2/m; a 17.453, b 3.357, c 17.070, α 90.0, β 90.6, γ 90.0
Hf 4i 0.681 0.000 0.977
Hf 4i 0.922 0.000 0.130
Hf 4i 0.967 0.000 0.307
Hf 4i 0.780 0.000 0.347
Hf 2b 0.000 0.500 0.000
Hf 4i 0.647 0.500 0.279
Hf 4i 0.735 0.000 0.158
Hf 4i 0.682 0.500 0.463
Hf 2c 0.000 0.000 0.500
Ga 4i 0.894 0.500 0.420
Mo 4i 0.574 0.000 0.390
Mo 4i 0.847 0.500 0.236
Mo 4i 0.609 0.500 0.090
Mo 4i 0.545 0.000 0.188
Hf has 12 to 14 neighbours at 2.80–3.36 Å; Ga has 8 neighbours at 2.83–2.93 Å; Mo has 8 or 10 neighbours at 2.62–3.36 Å (uncounted ones from 3.19, among them Ga).
Volume 19.23 Å³/atom. Energy +17.8 meV/atom.

S27, with 52 atoms in the cell that was calculated:
P1; a 6.696, b 8.734, c 17.432, α 90.1, β 90.0, γ 101.0
Hf 0.344 0.377 0.964
Hf 0.024 0.083 0.689
Hf 0.125 0.453 0.664
Hf 0.249 0.995 0.986
Hf 0.139 0.544 0.842
Hf 0.235 0.920 0.813
Hf 0.051 0.203 0.090
Hf 0.406 0.619 0.539
Hf 0.295 0.180 0.393
Hf 0.072 0.287 0.261
Hf 0.370 0.476 0.143
Hf 0.494 0.996 0.509
Hf 0.460 0.839 0.115
Hf 0.388 0.544 0.350
Hf 0.480 0.917 0.309
Hf 0.816 0.256 0.565
Hf 0.845 0.377 0.963
Hf 0.520 0.085 0.689
Hf 0.602 0.452 0.664
Hf 0.750 0.995 0.987
Hf 0.927 0.712 0.716
Hf 0.634 0.544 0.842
Hf 0.726 0.921 0.813
Hf 0.551 0.203 0.090
Hf 0.905 0.619 0.540
Hf 0.796 0.179 0.393
Hf 0.573 0.286 0.261
Hf 0.869 0.476 0.143
Hf 0.006 0.995 0.510
Hf 0.960 0.839 0.115
Hf 0.886 0.544 0.349
Hf 0.980 0.917 0.309
Ga 0.173 0.688 0.230
Ga 0.194 0.772 0.428
Ga 0.673 0.689 0.230
Ga 0.696 0.778 0.429
Mo 0.313 0.249 0.569
Mo 0.222 0.846 0.620
Mo 0.156 0.621 0.028
Mo 0.041 0.164 0.875
Mo 0.324 0.296 0.778
Mo 0.439 0.755 0.929
Mo 0.428 0.709 0.721
Mo 0.106 0.402 0.462
Mo 0.264 0.053 0.198
Mo 0.704 0.848 0.618
Mo 0.656 0.621 0.028
Mo 0.541 0.164 0.876
Mo 0.825 0.298 0.777
Mo 0.939 0.755 0.928
Mo 0.596 0.401 0.463
Mo 0.764 0.052 0.198
Hf has 10 to 14 neighbours at 2.69–3.64 Å (uncounted ones from 3.34); Ga has 8 or 9 neighbours at 2.88–3.17 Å (uncounted ones from 3.23); Mo has 8 to 12 neighbours at 2.63–3.36 Å (uncounted ones from 3.17, among them Ga).
Volume 19.25 Å³/atom. Energy +18.1 meV/atom.

S141, with 39 atoms in the cell that was calculated:
Cm; a 13.846, b 4.612, c 24.542, α 90.0, β 106.3, γ 90.0
Hf 2a 0.992 0.000 0.994
Hf 2a 0.615 0.500 0.905
Hf 2a 0.843 0.000 0.693
Hf 2a 0.774 0.000 0.554
Hf 2a 0.395 0.500 0.463
Hf 2a 0.188 0.500 0.373
Hf 2a 0.616 0.000 0.232
Hf 2a 0.537 0.000 0.086
Hf 2a 0.660 0.000 0.997
Hf 2a 0.781 0.000 0.904
Hf 2a 0.510 0.000 0.693
Hf 2a 0.441 0.000 0.554
Hf 2a 0.563 0.000 0.464
Hf 2a 0.348 0.000 0.374
Hf 2a 0.279 0.000 0.234
Hf 2a 0.202 0.000 0.082
Hf 2a 0.827 0.500 0.995
Hf 2a 0.948 0.500 0.904
Hf 2a 0.676 0.500 0.693
Hf 2a 0.607 0.500 0.554
Hf 2a 0.729 0.500 0.463
Hf 2a 0.519 0.500 0.376
Hf 2a 0.443 0.500 0.229
Hf 2a 0.372 0.500 0.085
Ga 2a 0.483 0.000 0.304
Ga 2a 0.397 0.000 0.157
Ga 2a 0.085 0.000 0.160
Mo 2a 0.911 0.000 0.830
Mo 2a 0.548 0.500 0.770
Mo 2a 0.475 0.500 0.623
Mo 2a 0.321 0.500 0.303
Mo 2a 0.241 0.500 0.157
Mo 2a 0.578 0.000 0.830
Mo 2a 0.714 0.000 0.770
Mo 2a 0.641 0.000 0.622
Mo 2a 0.744 0.500 0.830
Mo 2a 0.881 0.500 0.770
Mo 2a 0.808 0.500 0.623
Mo 2a 0.642 0.500 0.301
Hf has 12 to 14 neighbours at 2.79–3.57 Å (uncounted ones from 3.07); Ga has 8 neighbours at 2.79–3.07 Å (uncounted ones from 3.15, among them Mo); Mo has 8 or 9 neighbours at 2.71–3.23 Å (uncounted ones from 3.15, among them Ga).
Volume 19.29 Å³/atom. Energy +27.3 meV/atom.

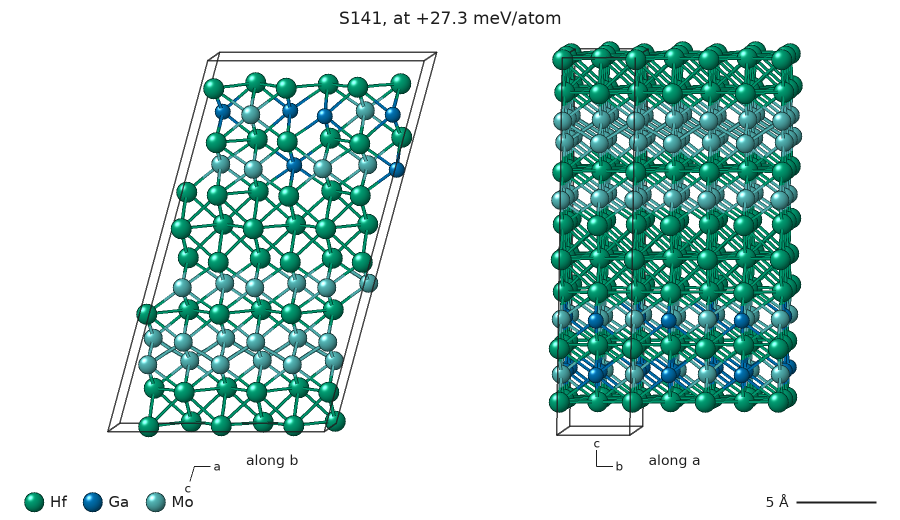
S141, at +27.3 meV/atom, seen along b (left) and along a (right), with its conventional cell outlined.

The lowest state's formation energy from the elements is -0.122 eV per atom. It lies at +51.3 meV/atom against the lowest mixture of the competing phases that were tried. At 0 K in this potential, Hf8GaMo4 is unstable against decomposition into HfMo2, Hf2Ga and Hf. In this potential, at 100, 200, 300, 450, 600, 750 and 900 K Hf8GaMo4 is unstable, and would split into Hf, Hf2Ga and HfMo2.
